# Raman spectra of a single crystal: PoPtO3, polymorph S1

The nominal charges in PoPtO3 are Po +2, Pt +4 and O -2.

The modes are from r²SCAN+rVV10, and the response to a field from r²SCAN, in our DFT code.

A single crystal shows a mode's Raman tensor entry by entry. With the laser polarised along i and the analyser along j, a line's area goes as the square of the entry ij, summed over a degenerate mode's partners, times (ν₀ − ν)⁴ (n + 1)/ν, as in a powder. So turning the crystal sorts the lines by symmetry. The tensors are those calculated for the Raman spectrum, in the Cartesian axes of the relaxed cell, and are printed in its log.

The largest area is that of the mode at 524 cm⁻¹ (Ag) in the geometry xx, where the squared entry is 824.1245 Å⁴/amu. With that as 100, at 532 nm and 300 K, the areas are:

| cm⁻¹ | Symmetry | xx | yy | zz | yz | xz | xy |
| --- | --- | --- | --- | --- | --- | --- | --- |
| 63.5 | B3g | 0.0 | 0.0 | 0.0 | 12.1 | 0.0 | 0.0 |
| 63.7 | Ag | 34.3 | 9.4 | 11.9 | 0.0 | 0.0 | 0.0 |
| 115.6 | Ag | 39.6 | 21.1 | 20.3 | 0.0 | 0.0 | 0.0 |
| 116.8 | B1g | 0.0 | 0.0 | 0.0 | 0.0 | 0.0 | 0.8 |
| 126.5 | B2g | 0.0 | 0.0 | 0.0 | 0.0 | 13.2 | 0.0 |
| 150.7 | B2g | 0.0 | 0.0 | 0.0 | 0.0 | 0.2 | 0.0 |
| 171.0 | B3g | 0.0 | 0.0 | 0.0 | 0.0 | 0.0 | 0.0 |
| 175.8 | Ag | 0.0 | 4.6 | 6.1 | 0.0 | 0.0 | 0.0 |
| 183.4 | B1g | 0.0 | 0.0 | 0.0 | 0.0 | 0.0 | 4.8 |
| 225.2 | B2g | 0.0 | 0.0 | 0.0 | 0.0 | 1.5 | 0.0 |
| 296.0 | Ag | 36.6 | 72.2 | 13.9 | 0.0 | 0.0 | 0.0 |
| 299.5 | B3g | 0.0 | 0.0 | 0.0 | 0.1 | 0.0 | 0.0 |
| 384.7 | B2g | 0.0 | 0.0 | 0.0 | 0.0 | 3.2 | 0.0 |
| 429.1 | Ag | 52.4 | 30.9 | 6.9 | 0.0 | 0.0 | 0.0 |
| 472.7 | B1g | 0.0 | 0.0 | 0.0 | 0.0 | 0.0 | 0.1 |
| 520.7 | B2g | 0.0 | 0.0 | 0.0 | 0.0 | 8.5 | 0.0 |
| 523.9 | Ag | 100.0 | 23.7 | 12.2 | 0.0 | 0.0 | 0.0 |
| 538.9 | B2g | 0.0 | 0.0 | 0.0 | 0.0 | 14.0 | 0.0 |
| 609.0 | B3g | 0.0 | 0.0 | 0.0 | 0.2 | 0.0 | 0.0 |
| 623.6 | B1g | 0.0 | 0.0 | 0.0 | 0.0 | 0.0 | 1.5 |
| 626.9 | B1g | 0.0 | 0.0 | 0.0 | 0.0 | 0.0 | 0.0 |
| 644.8 | Ag | 6.2 | 2.0 | 1.9 | 0.0 | 0.0 | 0.0 |
| 658.0 | B3g | 0.0 | 0.0 | 0.0 | 0.1 | 0.0 | 0.0 |
| 660.1 | B2g | 0.0 | 0.0 | 0.0 | 0.0 | 1.2 | 0.0 |

The Raman tensors are static ones, which hold for a laser well below the crystal's electronic transitions. On its k-mesh, r²SCAN+rVV10 gives a gap of 1.35 eV and a smallest direct gap of 1.40 eV. The r²SCAN run for the field gives a gap of 1.36 eV on its own mesh. HSE06 gives 1.99 eV, on the mesh of its run in a field. The laser's 2.33 eV is above every gap calculated here, so the crystal is likely to absorb the light and scatter it resonantly.

These gaps are only a guide to where absorption starts, since semilocal functionals tend to make gaps too small, a k-mesh can miss the band edges, and excitons are left out. The modes' frequencies and symmetries don't depend on the laser, but the strengths are those of scattering far from resonance, and a spectrum measured with this laser may have different ones.

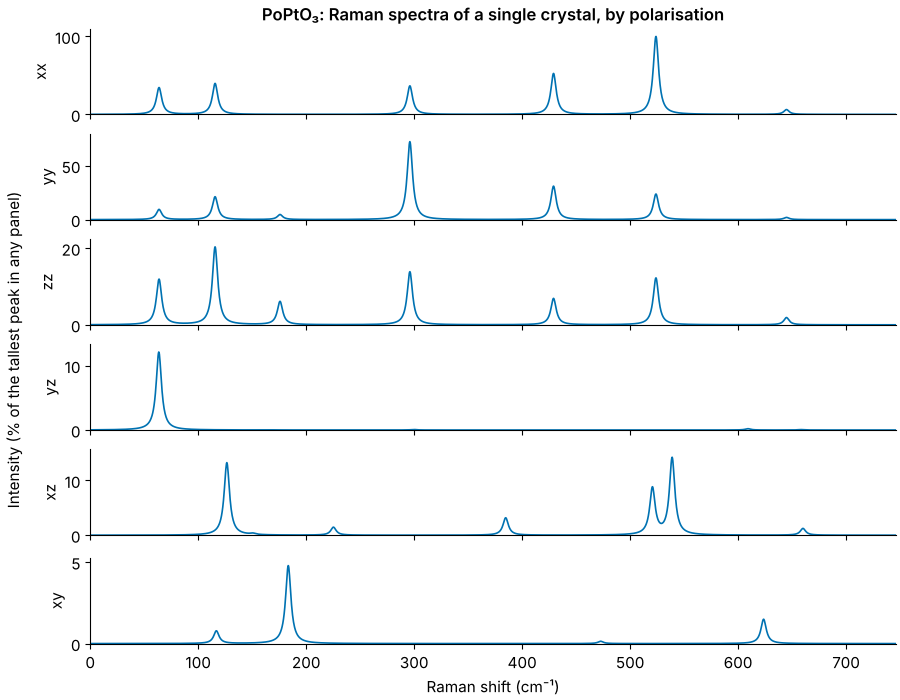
The Raman spectra of a single crystal of polymorph S1 of PoPtO3 at 532 nm and 300 K, with resonance left out. Each panel's two letters are the Cartesian axes along which the incoming and the scattered light are polarised, and each has its own scale. Lines are drawn 6 cm⁻¹ wide.
